# The statistical mechanics of TaVAu2O6

The nominal charges in TaVAu2O6 are Ta +5, V +5, Au +1 and O -2. This works out the orderings within each of its polymorphs, which polymorph is lowest at each temperature, and whether it would split into other compounds. These energies come from a learned interatomic potential, not from DFT, and are for static structures at zero pressure. Heights are in meV per atom above the lowest state that the search found. A structure is given by its space group, its conventional cell in Å and degrees, and one atom of each site, with its Wyckoff position and fractional coordinates. Wave vectors and meshes refer to the primitive cell that was calculated, which isn't always the one printed. An atom's neighbours are those within 1.2 times the distance of its nearest, with each distance scaled by the two atoms' covalent radii, and any within the sum of those radii.

## Exchanges

The energy in eV to exchange two atoms and relax, from the cheapest to the dearest exchange tried:
In S1, in a cell of 40 atoms: V with Ta, 1.45 to 1.58; V with Au, 4.78 to 7.46; Ta with Au, 5.99 to 9.73.
In S3, in a cell of 40 atoms: V with Ta, 1.51 to 1.55; V with Au, 4.92 to 7.76; Ta with Au, 4.69 to 9.68.
In S4, in a cell of 40 atoms: V with Ta, 1.36 to 1.51; V with Au, 5.02 to 8.07; Ta with Au, 7.04 to 10.60.
In S3329, in a cell of 60 atoms: V with Ta, -0.33 to 0.44; V with Au, -0.60 to 4.06; Ta with Au, -1.40 to 2.57.

## Framework F1

Framework F1 was taken from state S1. In its cell of 40 atoms, V and Ta share sites, which gives 70 arrangements. With the shared sites taken as alike it has space group P-1, and 4 symmetry operations map the cell on itself. Symmetry leaves 22 distinct ones, and all were relaxed.

At 300 K, kT = 0.02585 eV. For F1, the 10 largest terms g exp(−ΔE/kT), with ΔE in eV for the cell of 40 atoms above its lowest ordering, and g the number of arrangements that an ordering stands for:
1 × exp(−0.0000/0.02585) = 1
4 × exp(−1.4657/0.02585) = 9.529e-25
4 × exp(−1.5163/0.02585) = 1.348e-25
4 × exp(−1.5305/0.02585) = 7.771e-26
4 × exp(−1.5368/0.02585) = 6.085e-26
2 × exp(−2.7589/0.02585) = 8.979e-47
4 × exp(−2.8010/0.02585) = 3.526e-47
2 × exp(−2.7898/0.02585) = 2.719e-47
2 × exp(−2.7974/0.02585) = 2.027e-47
4 × exp(−2.8242/0.02585) = 1.437e-47
The other 12 orderings add 0.
Z = 1, so F = −kT ln Z = 0.0000 eV for the cell, or 0.00 meV/atom. The mean ΔE is 0.0000 eV, so S = ln Z + ⟨ΔE⟩/kT = 0.000 + 0.000 = 0.000 k for the cell, against ln 70 = 4.248 k for a random arrangement.

At 900 K, kT = 0.07756 eV. For F1, the 10 largest terms g exp(−ΔE/kT), with ΔE in eV for the cell of 40 atoms above its lowest ordering, and g the number of arrangements that an ordering stands for:
1 × exp(−0.0000/0.07756) = 1
4 × exp(−1.4657/0.07756) = 2.48e-08
4 × exp(−1.5163/0.07756) = 1.292e-08
4 × exp(−1.5305/0.07756) = 1.075e-08
4 × exp(−1.5368/0.07756) = 9.911e-09
4 × exp(−2.8010/0.07756) = 8.263e-16
2 × exp(−2.7589/0.07756) = 7.108e-16
4 × exp(−2.8242/0.07756) = 6.127e-16
4 × exp(−2.8246/0.07756) = 6.095e-16
2 × exp(−2.7898/0.07756) = 4.774e-16
The other 12 orderings add 1.776e-15.
Z = 1, so F = −kT ln Z = 0.0000 eV for the cell, or 0.00 meV/atom. The mean ΔE is 0.0000 eV, so S = ln Z + ⟨ΔE⟩/kT = 0.000 + 0.000 = 0.000 k for the cell, against ln 70 = 4.248 k for a random arrangement.

For F1 against temperature: the mean energy and the free energy of the arrangements (meV/atom above the lowest state, without vibrations), their entropy and heat capacity (k per atom), the lowest ordering's share, and the Warren–Cowley parameters of nearest shared sites (V-Ta), which are negative where unlike neighbours are commoner than by chance. Where the atoms' sizes differ much, that shell can miss the longer bonds, and since the parameters are normalised by the overall composition they can then pass their usual bounds. An ordering's symmetry copies count as arrangements here. A random arrangement's entropy is 0.106 k per atom.
100 K: E 0.0, F 0.0, S 0.000, C 0.000, lowest 100%, α -0.50
200 K: E 0.0, F 0.0, S 0.000, C 0.000, lowest 100%, α -0.50
300 K: E 0.0, F 0.0, S 0.000, C 0.000, lowest 100%, α -0.50
450 K: E 0.0, F 0.0, S 0.000, C 0.000, lowest 100%, α -0.50
600 K: E 0.0, F 0.0, S 0.000, C 0.000, lowest 100%, α -0.50
750 K: E 0.0, F 0.0, S 0.000, C 0.000, lowest 100%, α -0.50
900 K: E 0.0, F 0.0, S 0.000, C 0.000, lowest 100%, α -0.50
1050 K: E 0.0, F 0.0, S 0.000, C 0.000, lowest 100%, α -0.50
1200 K: E 0.0, F 0.0, S 0.000, C 0.000, lowest 100%, α -0.50
1500 K: E 0.0, F 0.0, S 0.000, C 0.000, lowest 100%, α -0.50
1800 K: E 0.0, F 0.0, S 0.000, C 0.002, lowest 100%, α -0.50

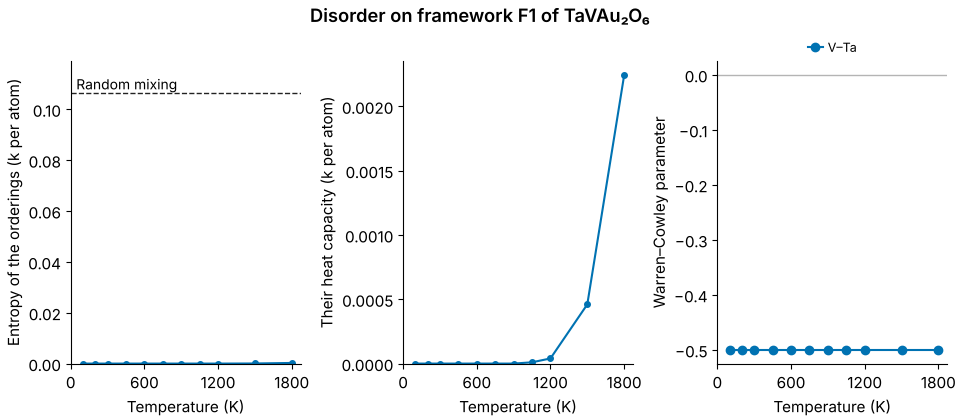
The orderings of framework F1 in equilibrium, without vibrations. Their entropy is 0.000 k per atom at 300 K and 0.000 at 900 K, against 0.106 for random mixing. A negative Warren–Cowley parameter means that unlike neighbours are commoner than by chance.

The lowest ordering of F1:
P-1; a 5.290, b 5.790, c 8.791, α 80.6, β 85.6, γ 89.9
Ta 2i 0.404 0.281 0.373
V 2i 0.024 0.797 0.303
Au 2i 0.745 0.378 0.993
Au 2i 0.756 0.876 0.989
O 2i 0.795 0.935 0.750
O 2i 0.341 0.681 0.778
O 1f 0.500 0.000 0.500
O 1h 0.500 0.500 0.500
O 2i 0.957 0.749 0.494
O 2i 0.199 0.555 0.246
O 2i 0.254 0.180 0.777
Ta has 6 O at 1.81–2.15 Å; V has 4 O at 1.66–1.80 Å; Au has 2 O at 2.00–2.07 Å.
Volume 13.24 Å³/atom. Energy 0.0 meV/atom.

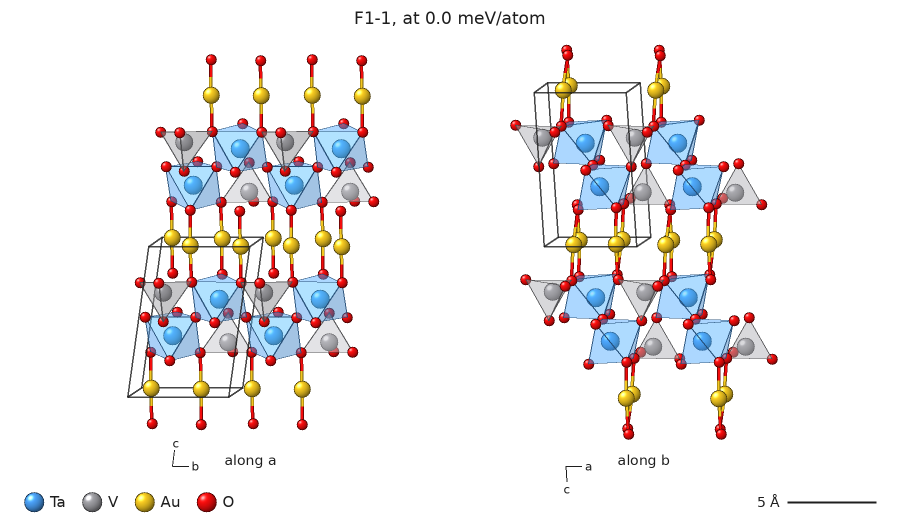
F1-1, at 0.0 meV/atom, seen along a (left) and along b (right), with its conventional cell outlined. Polyhedra are drawn round Ta and V.

The special quasirandom structure of F1, relaxed:
P1; a 7.822, b 7.837, c 9.692, α 67.6, β 73.2, γ 84.8
Ta 0.044 0.623 0.619
Ta 0.064 0.039 0.694
Ta 0.961 0.371 0.374
Ta 0.562 0.536 0.691
V 0.473 0.886 0.384
V 0.439 0.462 0.305
V 0.934 0.961 0.305
V 0.530 0.121 0.635
Au 0.942 0.682 0.993
Au 0.690 0.444 0.990
Au 0.558 0.812 0.001
Au 0.807 0.052 0.017
Au 0.445 0.173 0.004
Au 0.190 0.944 0.991
Au 0.061 0.313 0.002
Au 0.309 0.552 0.016
O 0.770 0.552 0.751
O 0.115 0.434 0.771
O 0.000 0.500 0.498
O 0.258 0.756 0.498
O 0.901 0.854 0.496
O 0.597 0.662 0.486
O 0.738 0.949 0.252
O 0.497 0.698 0.238
O 0.997 0.788 0.756
O 0.383 0.655 0.784
O 0.411 0.048 0.235
O 0.105 0.853 0.223
O 0.272 0.047 0.753
O 0.604 0.946 0.765
O 0.495 0.999 0.495
O 0.745 0.254 0.501
O 0.404 0.354 0.495
O 0.101 0.153 0.487
O 0.240 0.448 0.249
O 0.997 0.201 0.239
O 0.501 0.281 0.763
O 0.878 0.154 0.785
O 0.896 0.562 0.220
O 0.606 0.347 0.221
Ta has 4 or 6 O at 1.80–2.17 Å, not counting any longer bonds; V has 4 to 6 O at 1.66–2.17 Å, not counting any longer bonds; Au has 2 O at 1.96–2.08 Å.
Volume 13.14 Å³/atom. Energy +71.7 meV/atom.

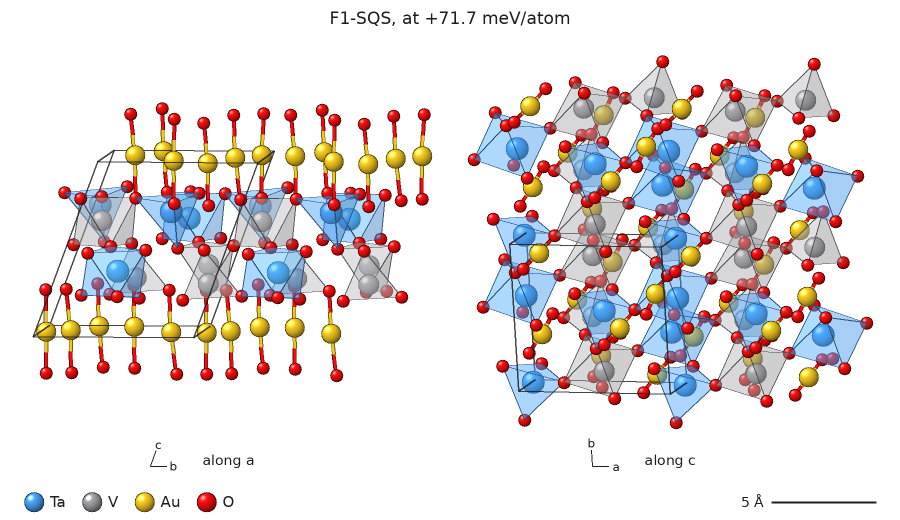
F1-SQS, at +71.7 meV/atom, seen along a (left) and along c (right), with its conventional cell outlined. Polyhedra are drawn round Ta and V.

## Framework F2

Framework F2 was taken from state S3. In its cell of 40 atoms, V and Ta share sites, which gives 70 arrangements. With the shared sites taken as alike it has space group C2/m, and 4 symmetry operations map the cell on itself. Symmetry leaves 22 distinct ones, and all were relaxed.

At 300 K, kT = 0.02585 eV. For F2, the 10 largest terms g exp(−ΔE/kT), with ΔE in eV for the cell of 40 atoms above its lowest ordering, and g the number of arrangements that an ordering stands for:
1 × exp(−0.0000/0.02585) = 1
4 × exp(−1.4840/0.02585) = 4.706e-25
4 × exp(−1.4945/0.02585) = 3.133e-25
4 × exp(−1.5195/0.02585) = 1.189e-25
4 × exp(−1.5481/0.02585) = 3.934e-26
4 × exp(−2.7648/0.02585) = 1.43e-46
2 × exp(−2.7564/0.02585) = 9.883e-47
2 × exp(−2.7704/0.02585) = 5.759e-47
2 × exp(−2.7884/0.02585) = 2.871e-47
4 × exp(−2.8258/0.02585) = 1.353e-47
The other 12 orderings add 0.
Z = 1, so F = −kT ln Z = 0.0000 eV for the cell, or 0.00 meV/atom. The mean ΔE is 0.0000 eV, so S = ln Z + ⟨ΔE⟩/kT = 0.000 + 0.000 = 0.000 k for the cell, against ln 70 = 4.248 k for a random arrangement.

At 900 K, kT = 0.07756 eV. For F2, the 10 largest terms g exp(−ΔE/kT), with ΔE in eV for the cell of 40 atoms above its lowest ordering, and g the number of arrangements that an ordering stands for:
1 × exp(−0.0000/0.07756) = 1
4 × exp(−1.4840/0.07756) = 1.96e-08
4 × exp(−1.4945/0.07756) = 1.711e-08
4 × exp(−1.5195/0.07756) = 1.239e-08
4 × exp(−1.5481/0.07756) = 8.57e-09
4 × exp(−2.7648/0.07756) = 1.318e-15
2 × exp(−2.7564/0.07756) = 7.339e-16
2 × exp(−2.7704/0.07756) = 6.13e-16
4 × exp(−2.8258/0.07756) = 6.005e-16
4 × exp(−2.8301/0.07756) = 5.679e-16
The other 12 orderings add 1.554e-15.
Z = 1, so F = −kT ln Z = 0.0000 eV for the cell, or 0.00 meV/atom. The mean ΔE is 0.0000 eV, so S = ln Z + ⟨ΔE⟩/kT = 0.000 + 0.000 = 0.000 k for the cell, against ln 70 = 4.248 k for a random arrangement.

For F2 against temperature: the mean energy and the free energy of the arrangements (meV/atom above the lowest state, without vibrations), their entropy and heat capacity (k per atom), the lowest ordering's share, and the Warren–Cowley parameters of nearest shared sites (V-Ta), which are negative where unlike neighbours are commoner than by chance. Where the atoms' sizes differ much, that shell can miss the longer bonds, and since the parameters are normalised by the overall composition they can then pass their usual bounds. An ordering's symmetry copies count as arrangements here. A random arrangement's entropy is 0.106 k per atom.
100 K: E +0.9, F +0.9, S 0.000, C 0.000, lowest 100%, α -0.50
200 K: E +0.9, F +0.9, S 0.000, C 0.000, lowest 100%, α -0.50
300 K: E +0.9, F +0.9, S 0.000, C 0.000, lowest 100%, α -0.50
450 K: E +0.9, F +0.9, S 0.000, C 0.000, lowest 100%, α -0.50
600 K: E +0.9, F +0.9, S 0.000, C 0.000, lowest 100%, α -0.50
750 K: E +0.9, F +0.9, S 0.000, C 0.000, lowest 100%, α -0.50
900 K: E +0.9, F +0.9, S 0.000, C 0.000, lowest 100%, α -0.50
1050 K: E +0.9, F +0.9, S 0.000, C 0.000, lowest 100%, α -0.50
1200 K: E +0.9, F +0.9, S 0.000, C 0.000, lowest 100%, α -0.50
1500 K: E +0.9, F +0.9, S 0.000, C 0.000, lowest 100%, α -0.50
1800 K: E +0.9, F +0.9, S 0.000, C 0.002, lowest 100%, α -0.50

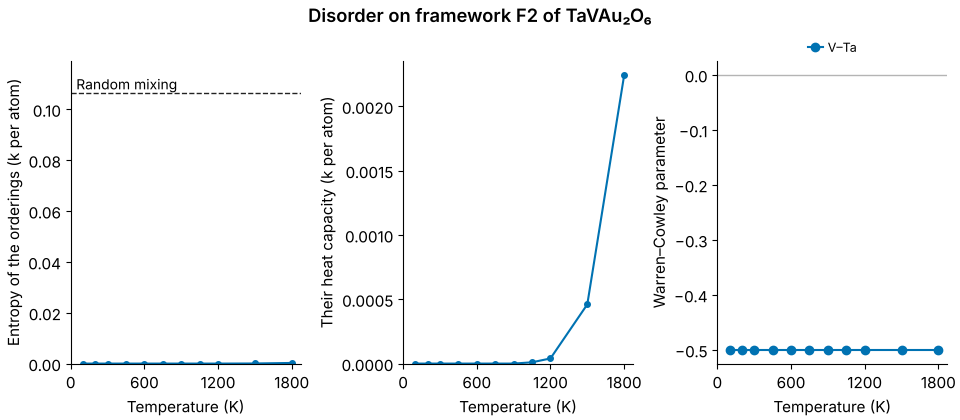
The orderings of framework F2 in equilibrium, without vibrations. Their entropy is 0.000 k per atom at 300 K and 0.000 at 900 K, against 0.106 for random mixing. A negative Warren–Cowley parameter means that unlike neighbours are commoner than by chance.

The lowest ordering of F2:
C2/m; a 17.704, b 5.786, c 5.300, α 90.0, β 102.8, γ 90.0
Ta 4i 0.813 0.500 0.163
V 4i 0.847 0.000 0.565
Au 2b 0.000 0.500 0.000
Au 2a 0.000 0.000 0.000
Au 4h 0.000 0.253 0.500
O 8j 0.622 0.755 0.577
O 4i 0.613 0.000 0.018
O 4e 0.750 0.750 0.000
O 4i 0.751 0.000 0.536
O 4i 0.616 0.500 0.116
Ta has 6 O at 1.80–2.15 Å; V has 4 O at 1.67–1.80 Å; Au has 2 O at 1.97–2.10 Å.
Volume 13.23 Å³/atom. Energy +0.9 meV/atom.

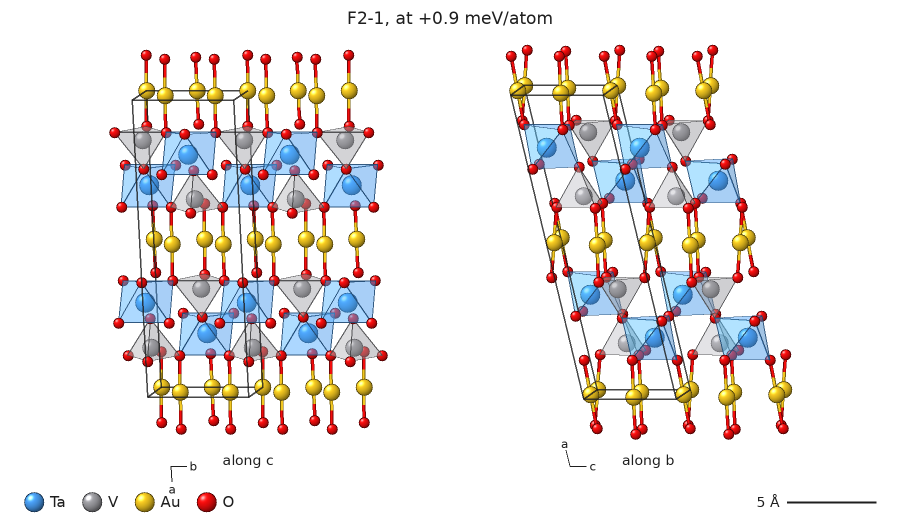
F2-1, at +0.9 meV/atom, seen along c (left) and along b (right), with its conventional cell outlined. Polyhedra are drawn round Ta and V.

The special quasirandom structure of F2, relaxed:
P1; a 7.820, b 7.831, c 9.233, α 68.5, β 85.2, γ 85.4
Ta 0.854 0.299 0.681
Ta 0.408 0.261 0.627
Ta 0.583 0.731 0.378
Ta 0.653 0.205 0.314
V 0.928 0.761 0.628
V 0.076 0.218 0.379
V 0.139 0.702 0.307
V 0.357 0.795 0.694
Au 0.248 0.250 0.010
Au 0.002 0.997 0.001
Au 0.127 0.626 0.998
Au 0.884 0.380 0.992
Au 0.754 0.753 0.991
Au 0.500 0.505 0.999
Au 0.619 0.123 0.003
Au 0.374 0.875 0.005
O 0.109 0.525 0.237
O 0.706 0.684 0.219
O 0.236 0.252 0.501
O 0.007 0.008 0.489
O 0.892 0.347 0.474
O 0.101 0.642 0.498
O 0.895 0.491 0.752
O 0.144 0.726 0.755
O 0.879 0.274 0.230
O 0.001 0.886 0.231
O 0.286 0.316 0.783
O 0.002 0.105 0.771
O 0.600 0.017 0.243
O 0.204 0.180 0.238
O 0.755 0.751 0.496
O 0.503 0.494 0.505
O 0.395 0.854 0.502
O 0.597 0.137 0.522
O 0.389 0.976 0.764
O 0.630 0.223 0.765
O 0.357 0.775 0.246
O 0.498 0.392 0.230
O 0.809 0.819 0.762
O 0.502 0.620 0.769
Ta has 4 or 6 O at 1.81–2.17 Å, not counting any longer bonds; V has 4 to 6 O at 1.66–2.11 Å, not counting any longer bonds; Au has 2 O at 1.97–2.08 Å.
Volume 13.09 Å³/atom. Energy +70.2 meV/atom.

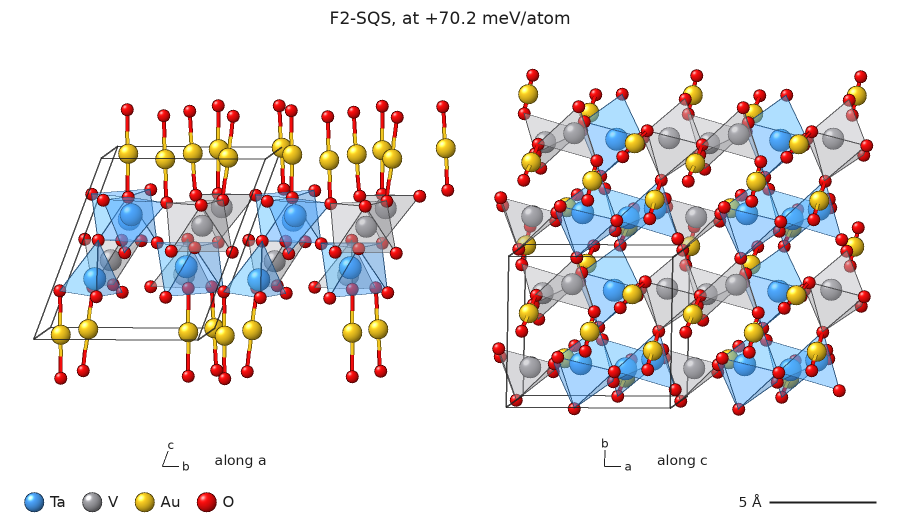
F2-SQS, at +70.2 meV/atom, seen along a (left) and along c (right), with its conventional cell outlined. Polyhedra are drawn round Ta and V.

## Framework F3

Framework F3 was taken from state S4. In its cell of 40 atoms, V and Ta share sites, which gives 70 arrangements. With the shared sites taken as alike it has space group C2, and 2 symmetry operations map the cell on itself. Symmetry leaves 38 distinct ones, and all were relaxed.

At 300 K, kT = 0.02585 eV. For F3, the 10 largest terms g exp(−ΔE/kT), with ΔE in eV for the cell of 40 atoms above its lowest ordering, and g the number of arrangements that an ordering stands for:
1 × exp(−0.0000/0.02585) = 1
2 × exp(−1.3578/0.02585) = 3.097e-23
2 × exp(−1.3992/0.02585) = 6.235e-24
2 × exp(−1.4027/0.02585) = 5.45e-24
2 × exp(−1.4179/0.02585) = 3.027e-24
2 × exp(−1.4398/0.02585) = 1.301e-24
2 × exp(−1.4544/0.02585) = 7.371e-25
2 × exp(−1.4707/0.02585) = 3.933e-25
2 × exp(−1.5109/0.02585) = 8.305e-26
2 × exp(−2.6756/0.02585) = 2.257e-45
The other 28 orderings add 0.
Z = 1, so F = −kT ln Z = 0.0000 eV for the cell, or 0.00 meV/atom. The mean ΔE is 0.0000 eV, so S = ln Z + ⟨ΔE⟩/kT = 0.000 + 0.000 = 0.000 k for the cell, against ln 70 = 4.248 k for a random arrangement.

At 900 K, kT = 0.07756 eV. For F3, the 10 largest terms g exp(−ΔE/kT), with ΔE in eV for the cell of 40 atoms above its lowest ordering, and g the number of arrangements that an ordering stands for:
1 × exp(−0.0000/0.07756) = 1
2 × exp(−1.3578/0.07756) = 4.985e-08
2 × exp(−1.3992/0.07756) = 2.922e-08
2 × exp(−1.4027/0.07756) = 2.793e-08
2 × exp(−1.4179/0.07756) = 2.296e-08
2 × exp(−1.4398/0.07756) = 1.733e-08
2 × exp(−1.4544/0.07756) = 1.434e-08
2 × exp(−1.4707/0.07756) = 1.163e-08
2 × exp(−1.5109/0.07756) = 6.926e-09
2 × exp(−2.6756/0.07756) = 2.082e-15
The other 28 orderings add 8.438e-15.
Z = 1, so F = −kT ln Z = 0.0000 eV for the cell, or 0.00 meV/atom. The mean ΔE is 0.0000 eV, so S = ln Z + ⟨ΔE⟩/kT = 0.000 + 0.000 = 0.000 k for the cell, against ln 70 = 4.248 k for a random arrangement.

For F3 against temperature: the mean energy and the free energy of the arrangements (meV/atom above the lowest state, without vibrations), their entropy and heat capacity (k per atom), the lowest ordering's share, and the Warren–Cowley parameters of nearest shared sites (V-Ta), which are negative where unlike neighbours are commoner than by chance. Where the atoms' sizes differ much, that shell can miss the longer bonds, and since the parameters are normalised by the overall composition they can then pass their usual bounds. An ordering's symmetry copies count as arrangements here. A random arrangement's entropy is 0.106 k per atom.
100 K: E +0.9, F +0.9, S 0.000, C 0.000, lowest 100%, α -0.50
200 K: E +0.9, F +0.9, S 0.000, C 0.000, lowest 100%, α -0.50
300 K: E +0.9, F +0.9, S 0.000, C 0.000, lowest 100%, α -0.50
450 K: E +0.9, F +0.9, S 0.000, C 0.000, lowest 100%, α -0.50
600 K: E +0.9, F +0.9, S 0.000, C 0.000, lowest 100%, α -0.50
750 K: E +0.9, F +0.9, S 0.000, C 0.000, lowest 100%, α -0.50
900 K: E +0.9, F +0.9, S 0.000, C 0.000, lowest 100%, α -0.50
1050 K: E +0.9, F +0.9, S 0.000, C 0.000, lowest 100%, α -0.50
1200 K: E +0.9, F +0.9, S 0.000, C 0.000, lowest 100%, α -0.50
1500 K: E +0.9, F +0.9, S 0.000, C 0.001, lowest 100%, α -0.50
1800 K: E +1.0, F +0.9, S 0.000, C 0.003, lowest 100%, α -0.50

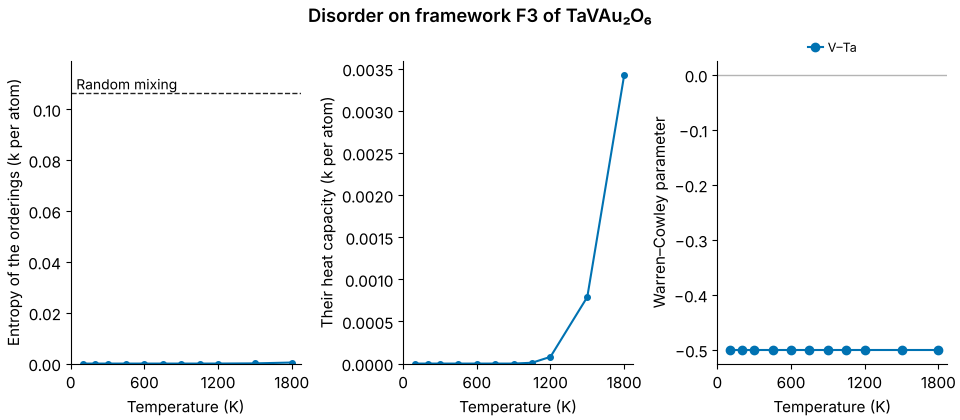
The orderings of framework F3 in equilibrium, without vibrations. Their entropy is 0.000 k per atom at 300 K and 0.000 at 900 K, against 0.106 for random mixing. A negative Warren–Cowley parameter means that unlike neighbours are commoner than by chance.

The lowest ordering of F3:
C2; a 34.724, b 5.294, c 5.788, α 90.0, β 94.8, γ 90.0
Ta 4c 0.343 0.697 0.670
Ta 4c 0.094 0.424 0.798
V 4c 0.076 0.802 0.289
V 4c 0.326 0.309 0.162
Au 4c 0.252 0.479 0.377
Au 4c 0.001 0.125 0.751
Au 2b 0.000 0.624 0.500
Au 4c 0.247 0.990 0.126
Au 2a 0.000 0.625 0.000
O 4c 0.305 0.932 0.653
O 4c 0.058 0.180 0.780
O 4c 0.375 0.814 0.438
O 4c 0.125 0.312 0.064
O 4c 0.439 0.133 0.973
O 4c 0.057 0.091 0.279
O 4c 0.312 0.484 0.408
O 4c 0.188 0.974 0.103
O 4c 0.439 0.134 0.464
O 4c 0.194 0.522 0.847
O 4c 0.126 0.770 0.813
O 4c 0.377 0.350 0.686
Ta has 6 O at 1.80–2.17 Å; V has 4 O at 1.66–1.80 Å; Au has 2 O at 1.98–2.11 Å.
Volume 13.25 Å³/atom. Energy +0.9 meV/atom.

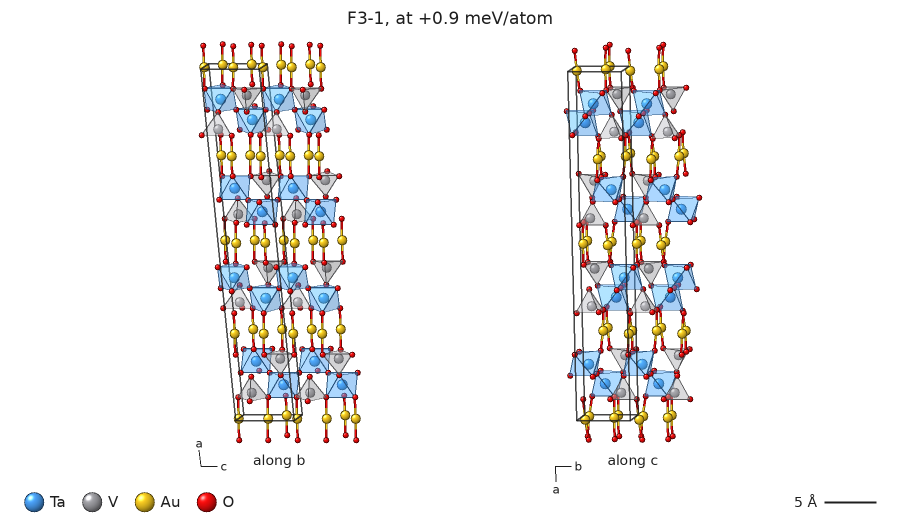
F3-1, at +0.9 meV/atom, seen along b (left) and along c (right), with its conventional cell outlined. Polyhedra are drawn round Ta and V.

The special quasirandom structure of F3, relaxed:
P1; a 5.276, b 5.769, c 17.475, α 94.7, β 98.6, γ 90.1
Ta 0.317 0.200 0.809
Ta 0.976 0.834 0.346
Ta 0.365 0.330 0.310
Ta 0.729 0.710 0.847
V 0.868 0.290 0.151
V 0.049 0.670 0.688
V 0.650 0.165 0.652
V 0.515 0.801 0.190
Au 0.739 0.377 0.502
Au 0.137 0.752 0.009
Au 0.615 0.498 0.001
Au 0.248 0.127 0.495
Au 0.746 0.875 0.508
Au 0.109 0.248 0.994
Au 0.616 0.003 0.001
Au 0.234 0.621 0.500
O 0.224 0.655 0.617
O 0.257 0.782 0.123
O 0.186 0.444 0.745
O 0.442 0.054 0.249
O 0.642 0.346 0.386
O 0.557 0.985 0.879
O 0.136 0.279 0.110
O 0.807 0.409 0.622
O 0.175 0.112 0.375
O 0.555 0.453 0.879
O 0.097 0.218 0.879
O 0.689 0.846 0.392
O 0.805 0.902 0.626
O 0.683 0.535 0.121
O 0.683 0.028 0.122
O 0.189 0.923 0.747
O 0.338 0.151 0.612
O 0.874 0.811 0.242
O 0.747 0.683 0.745
O 0.978 0.316 0.247
O 0.187 0.581 0.378
O 0.060 0.721 0.894
O 0.443 0.572 0.249
O 0.646 0.189 0.749
Ta has 4 or 6 O at 1.80–2.17 Å, not counting any longer bonds; V has 4 or 6 O at 1.66–2.14 Å, not counting any longer bonds; Au has 2 O at 1.98–2.11 Å.
Volume 13.10 Å³/atom. Energy +75.5 meV/atom.

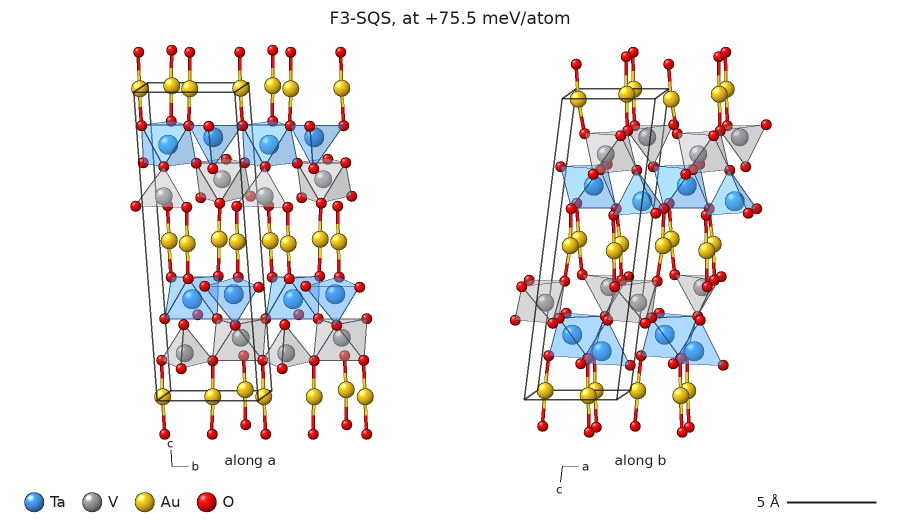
F3-SQS, at +75.5 meV/atom, seen along a (left) and along b (right), with its conventional cell outlined. Polyhedra are drawn round Ta and V.

## Framework F4

Framework F4 was taken from state S3329. In its cell of 60 atoms, V and Ta share sites, which gives 924 arrangements. With the shared sites taken as alike it has space group P1, and 2 symmetry operations map the cell on itself. Symmetry leaves 472 distinct ones, and all were relaxed. In 14 the atoms left the framework as they relaxed.

At 300 K, kT = 0.02585 eV. For F4, the 10 largest terms g exp(−ΔE/kT), with ΔE in eV for the cell of 60 atoms above its lowest ordering, and g the number of arrangements that an ordering stands for:
2 × exp(−0.0000/0.02585) = 2
2 × exp(−0.4433/0.02585) = 7.133e-08
2 × exp(−0.4557/0.02585) = 4.422e-08
2 × exp(−0.6133/0.02585) = 9.947e-11
2 × exp(−0.6604/0.02585) = 1.612e-11
2 × exp(−0.7139/0.02585) = 2.034e-12
2 × exp(−0.8659/0.02585) = 5.678e-15
2 × exp(−0.8971/0.02585) = 1.699e-15
2 × exp(−1.0463/0.02585) = 5.3e-18
2 × exp(−1.0626/0.02585) = 2.819e-18
The other 462 orderings add 0.
Z = 2, so F = −kT ln Z = -0.0179 eV for the cell, or -0.30 meV/atom. The mean ΔE is 0.0000 eV, so S = ln Z + ⟨ΔE⟩/kT = 0.693 + 0.000 = 0.693 k for the cell, against ln 924 = 6.829 k for a random arrangement.

At 900 K, kT = 0.07756 eV. For F4, the 10 largest terms g exp(−ΔE/kT), with ΔE in eV for the cell of 60 atoms above its lowest ordering, and g the number of arrangements that an ordering stands for:
2 × exp(−0.0000/0.07756) = 2
2 × exp(−0.4433/0.07756) = 0.006583
2 × exp(−0.4557/0.07756) = 0.005613
2 × exp(−0.6133/0.07756) = 0.0007355
2 × exp(−0.6604/0.07756) = 0.000401
2 × exp(−0.7139/0.07756) = 0.0002011
2 × exp(−0.8659/0.07756) = 2.832e-05
2 × exp(−0.8971/0.07756) = 1.894e-05
2 × exp(−1.0463/0.07756) = 2.768e-06
2 × exp(−1.0626/0.07756) = 2.242e-06
The other 462 orderings add 1.422e-05.
Z = 2.014, so F = −kT ln Z = -0.0543 eV for the cell, or -0.90 meV/atom. The mean ΔE is 0.0032 eV, so S = ln Z + ⟨ΔE⟩/kT = 0.700 + 0.041 = 0.741 k for the cell, against ln 924 = 6.829 k for a random arrangement.

For F4 against temperature: the mean energy and the free energy of the arrangements (meV/atom above the lowest state, without vibrations), their entropy and heat capacity (k per atom), the lowest ordering's share, and the Warren–Cowley parameters of nearest shared sites (V-Ta), which are negative where unlike neighbours are commoner than by chance. Where the atoms' sizes differ much, that shell can miss the longer bonds, and since the parameters are normalised by the overall composition they can then pass their usual bounds. An ordering's symmetry copies count as arrangements here. A random arrangement's entropy is 0.114 k per atom.
100 K: E +170.3, F +170.2, S 0.012, C 0.000, lowest 100%, α -0.23
200 K: E +170.3, F +170.1, S 0.012, C 0.000, lowest 100%, α -0.23
300 K: E +170.3, F +170.0, S 0.012, C 0.000, lowest 100%, α -0.23
450 K: E +170.3, F +169.8, S 0.012, C 0.000, lowest 100%, α -0.23
600 K: E +170.3, F +169.7, S 0.012, C 0.000, lowest 100%, α -0.23
750 K: E +170.3, F +169.5, S 0.012, C 0.002, lowest 100%, α -0.23
900 K: E +170.3, F +169.4, S 0.012, C 0.004, lowest 99%, α -0.23
1050 K: E +170.4, F +169.2, S 0.013, C 0.008, lowest 98%, α -0.23
1200 K: E +170.5, F +169.0, S 0.015, C 0.012, lowest 97%, α -0.22; 1.4% has left the framework
1500 K: E +171.0, F +168.6, S 0.018, C 0.023, lowest 92%, α -0.21; 3.6% has left the framework
1800 K: E +171.7, F +168.1, S 0.024, C 0.035, lowest 85%, α -0.20; 6.3% has left the framework

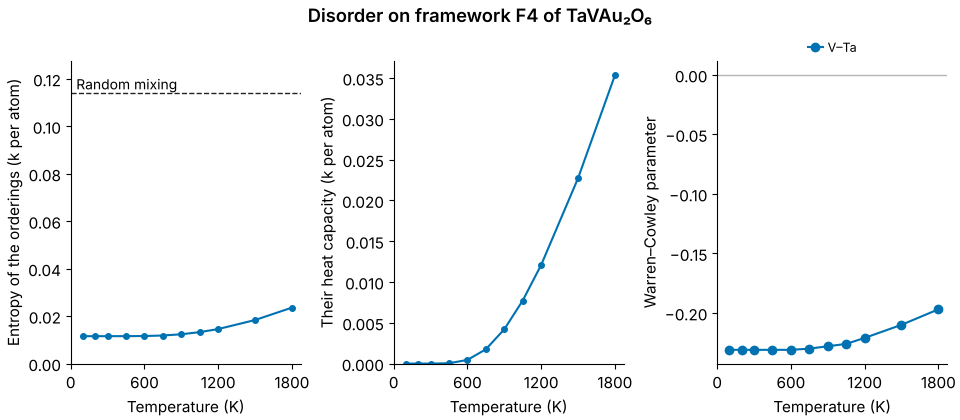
The orderings of framework F4 in equilibrium, without vibrations. Their entropy is 0.012 k per atom at 300 K and 0.012 at 900 K, against 0.114 for random mixing. A negative Warren–Cowley parameter means that unlike neighbours are commoner than by chance.

The lowest ordering of F4:
P1; a 6.633, b 8.170, c 16.876, α 90.3, β 90.5, γ 113.8
Ta 0.714 0.775 0.509
Ta 0.438 0.269 0.543
Ta 0.140 0.799 0.193
Ta 0.215 0.776 0.517
Ta 0.824 0.194 0.821
Ta 0.752 0.314 0.181
V 0.553 0.710 0.892
V 0.670 0.853 0.193
V 0.348 0.258 0.815
V 0.258 0.281 0.187
V 0.043 0.667 0.888
V 0.960 0.321 0.586
Au 0.994 0.129 0.361
Au 0.987 0.011 0.978
Au 0.038 0.835 0.699
Au 0.708 0.521 0.687
Au 0.813 0.497 0.368
Au 0.702 0.434 0.999
Au 0.468 0.134 0.378
Au 0.393 0.019 0.020
Au 0.602 0.869 0.700
Au 0.271 0.535 0.697
Au 0.290 0.516 0.362
Au 0.176 0.451 0.018
O 0.768 0.085 0.203
O 0.647 0.879 0.820
O 0.817 0.953 0.440
O 0.653 0.776 0.281
O 0.958 0.684 0.455
O 0.747 0.605 0.908
O 0.876 0.815 0.142
O 0.607 0.831 0.972
O 0.976 0.844 0.583
O 0.558 0.513 0.518
O 0.520 0.426 0.170
O 0.434 0.490 0.793
O 0.173 0.315 0.281
O 0.522 0.149 0.793
O 0.741 0.275 0.524
O 0.639 0.231 0.076
O 0.449 0.255 0.649
O 0.343 0.263 0.910
O 0.270 0.076 0.180
O 0.111 0.803 0.811
O 0.335 0.028 0.489
O 0.167 0.824 0.296
O 0.388 0.707 0.448
O 0.262 0.586 0.913
O 0.399 0.780 0.150
O 0.130 0.820 0.968
O 0.534 0.851 0.580
O 0.120 0.565 0.593
O 0.972 0.541 0.189
O 0.931 0.440 0.820
O 0.654 0.295 0.289
O 0.072 0.138 0.786
O 0.129 0.239 0.539
O 0.075 0.311 0.119
O 0.869 0.230 0.673
O 0.834 0.169 0.927
Ta has 5 or 6 O at 1.75–2.36 Å (uncounted ones from 2.40); V has 4 or 5 O at 1.60–2.03 Å, not counting any longer bonds; Au has 2 or 3 O at 1.97–2.50 Å.
Volume 13.95 Å³/atom. Energy +170.3 meV/atom.

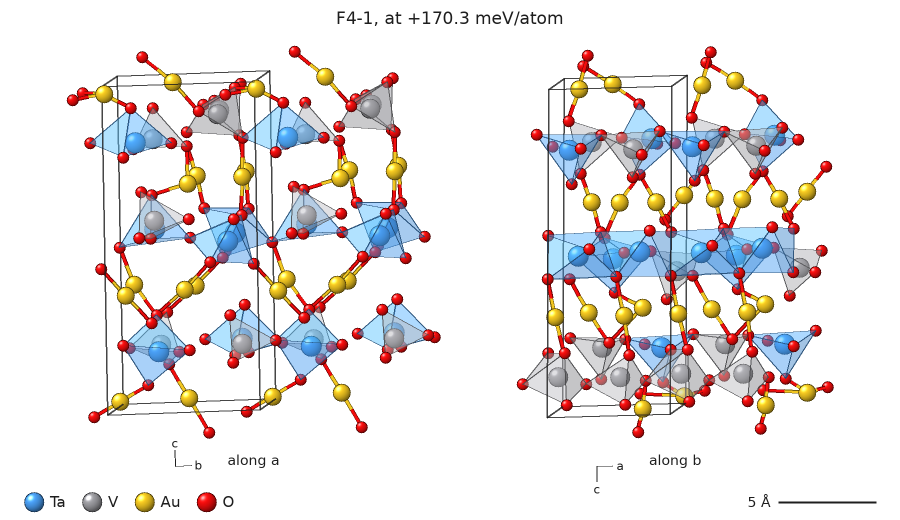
F4-1, at +170.3 meV/atom, seen along a (left) and along b (right), with its conventional cell outlined. Polyhedra are drawn round Ta and V.

The special quasirandom structure of F4, relaxed:
P1; a 7.391, b 7.950, c 15.515, α 89.1, β 89.2, γ 62.4
Ta 0.696 0.239 0.489
Ta 0.065 0.298 0.110
Ta 0.180 0.211 0.787
Ta 0.203 0.241 0.525
Ta 0.828 0.812 0.179
Ta 0.885 0.759 0.453
V 0.560 0.311 0.121
V 0.690 0.188 0.805
V 0.352 0.775 0.192
V 0.353 0.694 0.821
V 0.391 0.753 0.439
V 0.782 0.707 0.816
Au 0.000 0.845 0.640
Au 0.992 0.998 0.018
Au 0.968 0.118 0.296
Au 0.883 0.460 0.328
Au 0.770 0.481 0.633
Au 0.694 0.549 0.996
Au 0.459 0.854 0.626
Au 0.493 0.989 0.014
Au 0.458 0.151 0.304
Au 0.226 0.519 0.305
Au 0.356 0.488 0.638
Au 0.230 0.543 0.001
O 0.798 0.912 0.829
O 0.641 0.122 0.196
O 0.809 0.961 0.539
O 0.701 0.177 0.702
O 0.907 0.265 0.543
O 0.773 0.385 0.104
O 0.911 0.202 0.832
O 0.620 0.219 0.025
O 0.805 0.083 0.392
O 0.555 0.482 0.439
O 0.530 0.462 0.817
O 0.457 0.532 0.207
O 0.216 0.691 0.727
O 0.563 0.831 0.205
O 0.633 0.766 0.465
O 0.596 0.714 0.890
O 0.365 0.826 0.340
O 0.340 0.789 0.088
O 0.289 0.947 0.798
O 0.151 0.124 0.199
O 0.278 0.968 0.523
O 0.177 0.241 0.668
O 0.451 0.269 0.552
O 0.289 0.368 0.104
O 0.416 0.210 0.827
O 0.162 0.150 0.006
O 0.289 0.205 0.413
O 0.028 0.514 0.504
O 0.003 0.496 0.822
O 0.953 0.554 0.163
O 0.669 0.706 0.719
O 0.065 0.845 0.212
O 0.169 0.740 0.453
O 0.194 0.717 0.903
O 0.874 0.737 0.328
O 0.810 0.866 0.059
Ta has 5 or 6 O at 1.82–2.23 Å, not counting any longer bonds; V has 4 or 5 O at 1.60–2.17 Å, not counting any longer bonds; Au has 1 to 4 O at 1.98–2.70 Å (uncounted ones from 2.58); Au–Au contacts of 2.55 Å.
Volume 13.46 Å³/atom. Energy +203.4 meV/atom.

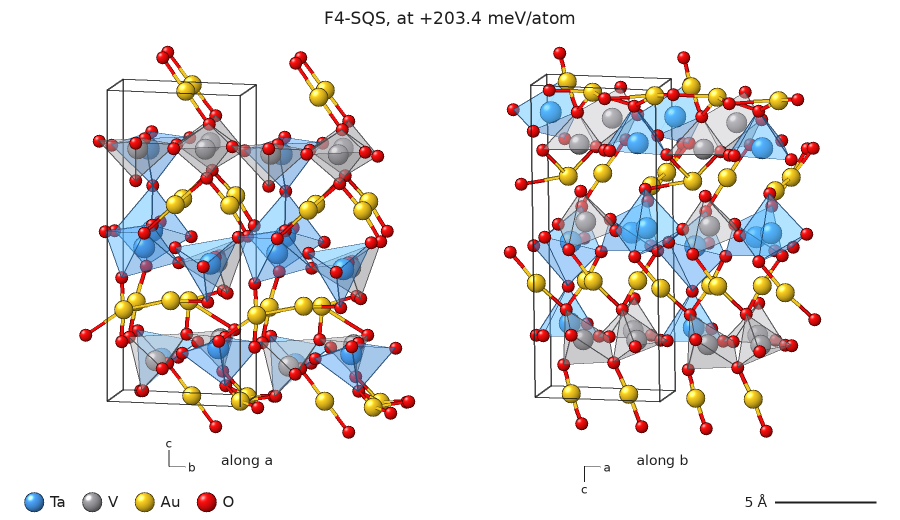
F4-SQS, at +203.4 meV/atom, seen along a (left) and along b (right), with its conventional cell outlined. Polyhedra are drawn round Ta and V.

## Competing phases

131 phases of these elements were relaxed in the same potential. They are known or predicted structures, some with an element swapped. The lowest mixture of them with the composition TaVAu2O6, by shares of the atoms, with formation energies in eV per atom:
0.3111 of V2O5 (Pmmn), -2.2857
0.3889 of Ta9VO25 (I-4), -2.9752
0.1667 of Au2O3 (Fdd2), -0.0250
0.1333 of Au (Fm-3m), 0.0000
The mixture's formation energy is -1.8723 and that of the lowest state of TaVAu2O6 is -1.7916 eV per atom, so the crystal lies 80.6 meV/atom above the mixture at 0 K, without zero-point energy. At 0 K in this potential, TaVAu2O6 is unstable against decomposition into V2O5, Ta9VO25, Au2O3 and Au. A competing phase that the list lacks would raise that height.

Other phases, with the space group that each started in, its formation energy in eV per atom and its height in meV per atom above that mixture's plane:
TaVO5 (P21/c) -2.662, +6
V2O5 (P21/m) -2.279, +7
TaVO5 (Pnma) -2.662, +7
Ta2O5 (C2/c) -3.044, +8
Au (P63/mmc) 0.009, +8
Au (Cmcm) 0.009, +8
VO3 (C2/m) -1.978, +27
Ta2O5 (C2) -3.023, +29
Ta2O5 (Pmmn) -3.022, +29
Ta2O5 (P2/m) -3.015, +36
O2 (C2/m) 0.000, +42
V2O5 (Pnma) -2.242, +44
O2 (P41212) 0.003, +44
V3O7 (C2/c) -2.346, +52
V3O7 (I4/mmm) -2.333, +64
AuO (C2/c) 0.049, +70
AuO (P21/c) 0.049, +70
V3O7 (Pmmn) -2.328, +70
V2AuO6 (P-1) -1.700, +82
Au3O4 (P21/c) 0.062, +85
V5O12 (P1) -2.262, +90
V4O9 (Pnma) -2.368, +90
AuO (I41/a) 0.075, +96
V5O12 (P21/c) -2.242, +110
V5O12 (C2) -2.238, +114
V6O13 (P21/c) -2.398, +124
V6O13 (C2/m) -2.395, +126
V6O13 (P21/c) -2.395, +126
V4Au2O11 (C2/m) -1.758, +127
V6O13 (Fmmm) -2.389, +133
Ta3O8 (Pmma) -2.773, +142
V5O12 (C2) -2.209, +143
Ta12O29 (C2/m) -2.981, +144
V2Au2O7 (C2/c) -1.291, +172
VO2 (P21/c) -2.441, +219
Ta5O12 (P1) -2.914, +227
VO2 (P42/mnm) -2.433, +227
TaVO4 (I41md) -2.871, +235
TaV2O6 (P42/mnm) -2.714, +243
TaVO4 (Pbcn) -2.857, +250
TaVO4 (Cmmm) -2.836, +271
Ta3O7 (I4/mmm) -2.914, +289
V9O17 (P-1) -2.468, +292
V9O17 (P-1) -2.467, +293
V8O15 (P-1) -2.473, +301
V7O13 (P-1) -2.475, +315
V6O11 (P-1) -2.483, +330
V6O11 (P-1) -2.482, +332
V5O9 (P-1) -2.494, +352
V5O9 (P-1) -2.494, +353
Ta2VO6 (P42/mnm) -2.898, +358
V6O11 (Cmcm) -2.424, +389
V4O7 (P-1) -2.504, +394
V3O5 (P21/c) -2.520, +467
V3O5 (C2/c) -2.520, +467
V3O5 (C2/c) -2.519, +468
Ta6O13 (C2/m) -2.814, +555
V5O8 (C2/m) -2.443, +620
V2O3 (C2/c) -2.523, +660
V2O3 (Ia-3) -2.516, +667
TaO2 (I41/a) -2.818, +735
TaO2 (P21/c) -2.818, +736
TaO2 (I41/a) -2.816, +738
TaO2 (Pbca) -2.812, +742
V2O3 (C2/m) -2.439, +744
VAu8 (I4/mmm) 0.010, +888
V3O4 (Fd-3m) -2.373, +1034
V3O4 (Pbcm) -2.364, +1043
VAu5 (Cmmm) 0.006, +1322
VAu4 (I4/m) -0.044, +1535
TaAu5 (P4/mmm) -0.041, +1722
V9Au31 (P4/m) -0.020, +1757
VO (Pm-3m) -2.126, +1843
VAu3 (P4/mmm) -0.048, +1926
VAu3 (P63/mmc) 0.005, +1979
TaAu4 (I4/mmm) -0.053, +2062
V2Au5 (C2/m) -0.040, +2216
Ta4O5 (P42/nmc) -2.410, +2314
VAu2 (Cmcm) -0.082, +2550
VAu2 (I4/mmm) -0.078, +2554
TaAu3 (P4/mmm) -0.065, +2579
TaO (Pm-3m) -2.156, +3154
TaAu2 (I4/mmm) -0.080, +3446
TaAu2 (P6/mmm) -0.065, +3461
TaAu2 (Cmcm) -0.051, +3474
V3Au2 (I4/mmm) -0.114, +4623
TaAu (Cmme) -0.108, +5180
V2Au (C2/m) -0.077, +5187
V3Au (Pm-3n) -0.119, +5802
V3Au (Cmmm) -0.032, +5890
V3Au (Pm-3m) -0.026, +5896
Ta3Au2 (I4/mmm) -0.176, +6170
V8O (P42/mnm) -0.535, +6488
V5Au (Cmmm) -0.067, +6512
V6Au (R-3) -0.066, +6701
V7Au (Pm-3) -0.080, +6829
V7Au (I4/mmm) -0.064, +6845
Ta2Au (Fmmm) -0.110, +6942
V8Au (I4/mmm) -0.074, +6944
Ta2Au (P42/mnm) -0.070, +6982
V15Au (Pmmm) -0.021, +7381
Ta3Au (Cmmm) -0.061, +7872
Ta3Au (Pm-3n) -0.055, +7878
V (Im-3m) 0.000, +7896
V (Fm-3m) 0.234, +8130
V (P63/mmc) 0.262, +8158
TaV5 (P63/mmc) 0.017, +8359
Ta6O (C2/m) -0.616, +8456
TaV2 (P63/mmc) -0.103, +8686
Ta4V9 (R-3m) -0.033, +8688
TaV2 (Fd-3m) -0.098, +8691
Ta5Au (Cmmm) -0.028, +8786
Ta6V7 (R-3m) -0.065, +9068
TaV (P63/mmc) -0.052, +9185
Ta7V6 (R-3m) -0.038, +9301
Ta8Au (I4/mmm) -0.056, +9346
Ta5V (Cmmm) 0.026, +10156
Ta8V (I4/mmm) 0.017, +10297
Ta (Im-3m) 0.000, +10577
Ta (P-421m) 0.008, +10585
Ta (P42/mnm) 0.008, +10585

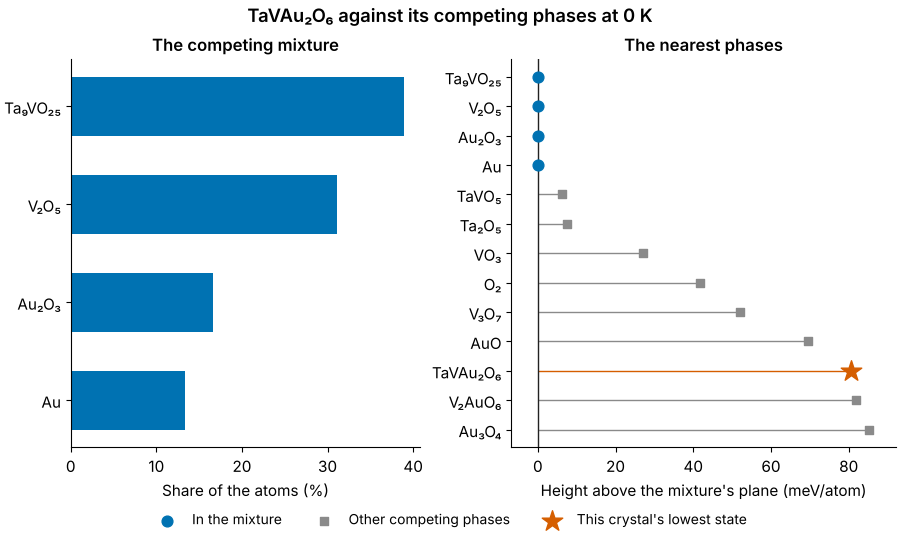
At 0 K the lowest state of TaVAu2O6 lies 80.6 meV/atom above the lowest mixture of the competing phases that were tried, which by shares of the atoms is 39% Ta9VO25, 31% V2O5, 17% Au2O3 and 13% Au. On the right, the lowest form of each nearby phase is set against a plane through the mixture's energies.

## The polymorphs against temperature

A polymorph is one ordered structure, or one framework with all its orderings, and states of nearly the same structure count as one. Its free energy is its static energy, with the free energy of its own orderings if it has any, plus harmonic vibrations, which for a framework are interpolated between those of up to three orderings. The symmetry copies of a framework's lowest ordering don't count as entropy in it, though some may remain where its symmetry wasn't found. Polymorphs don't mix: at each temperature the crystal takes the one of lowest free energy. The harmonic estimate flatters floppy frameworks, above all when hot, and knows nothing of melting. Orderings are worked out for only a few frameworks at most, so any other polymorph has no entropy of mixing, and its free energy is an upper bound.

In this potential, at 100, 200 and 300 K TaVAu2O6 is unstable, and would split into Au, Ta9VO25, V2O5 and O2 gas; at 450, 600, 750 and 900 K it is unstable, and would split into Au, TaVO5 and O2 gas. The products are the lowest mixture of the competing phases at each temperature, as ordered harmonic solids or ideal gases at 1 bar. There are no liquids, so a temperature at which a gas appears is rough. They form no solid solutions, which flatters a hot crystal. Nothing here says how fast it would split.

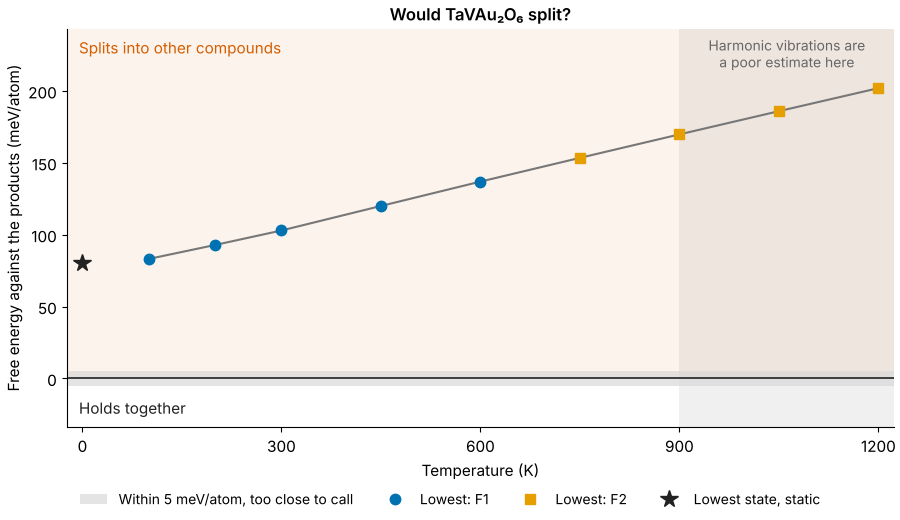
The free energy of the lowest polymorph against the lowest products at each temperature, in the learned potential with harmonic vibrations on both sides. It lies at +102.9 meV/atom at 300 K and +169.8 at 900 K. The products are Au, Ta9VO25, V2O5 and O2 gas at 300 K, and Au, TaVO5 and O2 gas at 900 K. They form no solid solutions, and nothing is allowed to melt.
